# The search for the structures of Pd2SCl6

The nominal charges in Pd2SCl6 are Pd +4, S -2 and Cl -1. A search relaxed 34113 starts, in cells of up to 54 atoms, and found 3134 distinct states, numbered from the lowest. These energies come from a learned interatomic potential, not from DFT, and are for static structures at zero pressure. They are in meV per atom above the lowest state. A structure is given by its space group, its conventional cell in Å and degrees, and one atom of each site, with its Wyckoff position and fractional coordinates. Wave vectors and meshes refer to the primitive cell that was calculated, which isn't always the one printed. An atom's neighbours are those within 1.2 times the distance of its nearest, with each distance scaled by the two atoms' covalent radii, and any within the sum of those radii.

## The course of the search

Of the states, 3 lie within 5 meV/atom of the lowest, 57 within 10, 426 within 25, 1438 within 50 and 2514 within 100. After the first search, 3 more lineages each began from starts of their own, and then all were merged. Before the merger the first search ended at +5.3 meV/atom, and the others at +16.9, +6.0 and +1.1. No start reached the lowest state directly: it came from changing or reordering another, so a lower state may well exist. Within 50 meV/atom of it, starts reached 1438 states, 1072 of them only once and 105 twice. By the Chao1 estimate about 5416 more in that range were missed.

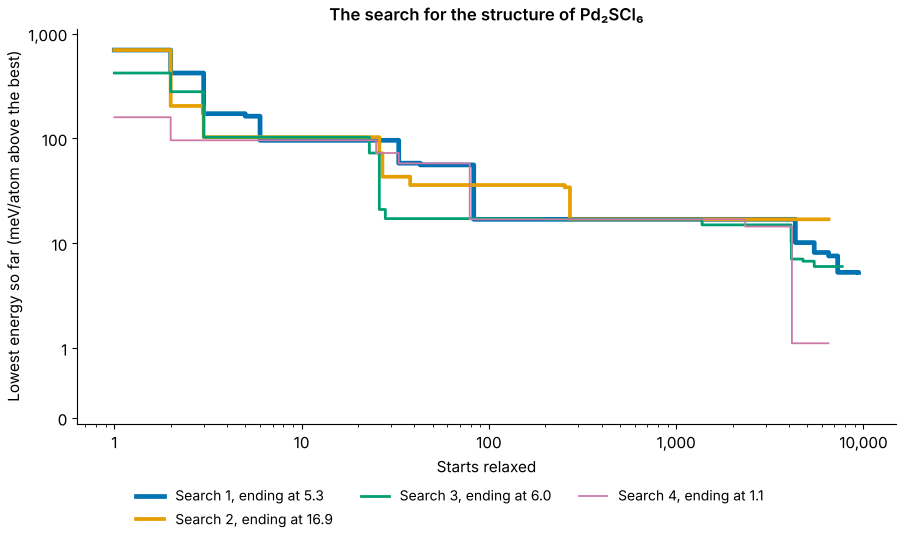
The lowest energy against the number of starts in 4 independent searches, which ended at 5.3, 16.9, 6.0 and 1.1 meV/atom above the lowest state. They were then merged, and 3,960 more starts, not shown, lowered it by 1.1 meV/atom. The energy axis is linear up to 1 meV/atom and logarithmic above.

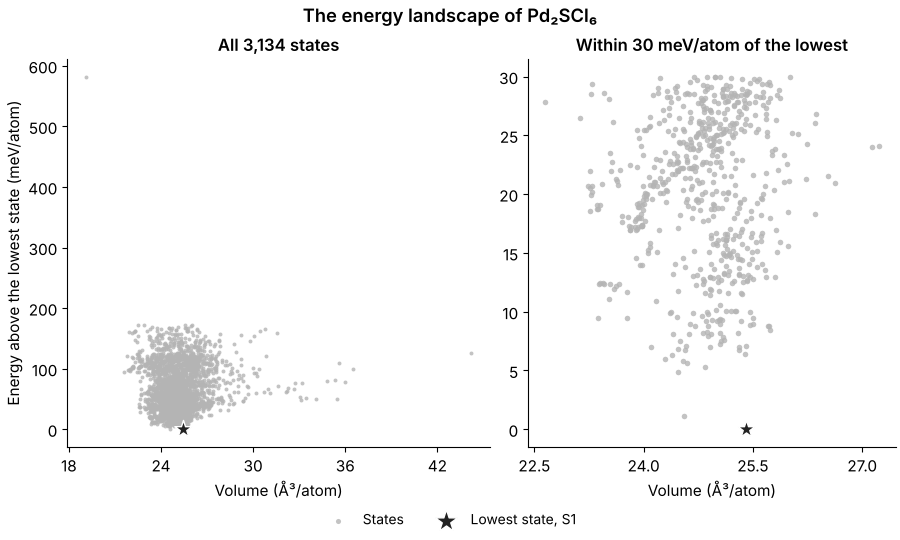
The energy and volume of the 3,134 states that the search relaxed fully, of which 613 lie within 30 meV/atom of the lowest. The lowest, S1, has space group P-1 and 25.40 Å³/atom. Only the lower starts were followed to the end, so high states are under-counted.

## The low-lying structures

S1, with 18 atoms in the cell that was calculated:
P-1; a 7.419, b 7.860, c 8.071, α 99.6, β 97.9, γ 94.5
Pd 2i 0.156 0.679 0.713
Pd 1d 0.500 0.000 0.000
Pd 1a 0.000 0.000 0.000
S 2i 0.805 0.601 0.296
Cl 2i 0.451 0.354 0.670
Cl 2i 0.145 0.433 0.330
Cl 2i 0.210 0.394 0.956
Cl 2i 0.744 0.121 0.896
Cl 2i 0.927 0.038 0.272
Cl 2i 0.462 0.784 0.764
Pd has 4 S/Cl at 2.24–2.34 Å; S–Cl contacts of 2.01–2.02 Å.
Volume 25.40 Å³/atom. Energy 0.0 meV/atom.
By those neighbours, the Pd polyhedra share corners with one another and form chains. All the bonds between cations and anions together form isolated groups and chains.

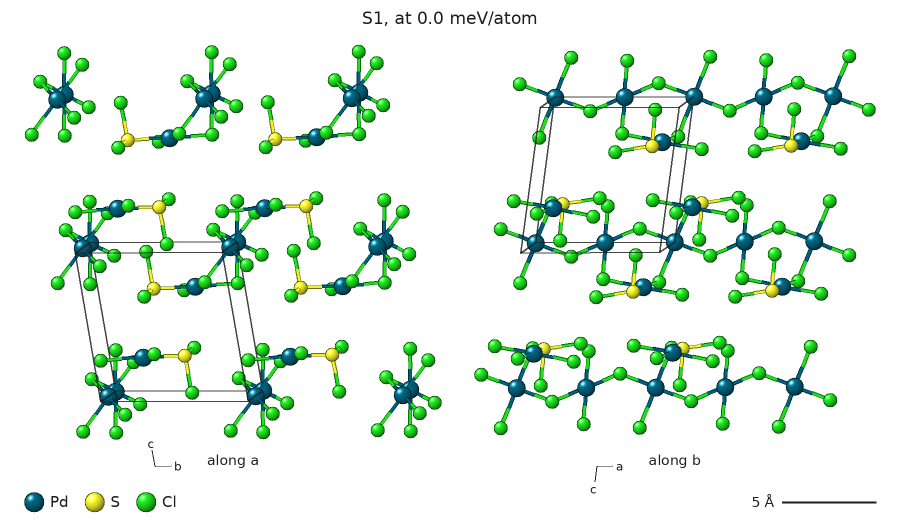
S1, at 0.0 meV/atom, seen along a (left) and along b (right), with its conventional cell outlined.

S2, with 18 atoms in the cell that was calculated:
P-1; a 7.343, b 7.827, c 8.776, α 115.8, β 98.1, γ 95.9
Pd 2i 0.634 0.077 0.703
Pd 1c 0.000 0.500 0.000
Pd 1e 0.500 0.500 0.000
S 2i 0.333 0.207 0.310
Cl 2i 0.906 0.723 0.613
Cl 2i 0.672 0.050 0.332
Cl 2i 0.734 0.872 0.945
Cl 2i 0.243 0.596 0.898
Cl 2i 0.443 0.631 0.276
Cl 2i 0.950 0.204 0.760
Pd has 4 S/Cl at 2.22–2.35 Å; S–Cl contacts of 2.01 Å.
Volume 24.56 Å³/atom. Energy +1.1 meV/atom.
By those neighbours, the Pd polyhedra share corners with one another and form chains. All the bonds between cations and anions together form isolated groups and chains.

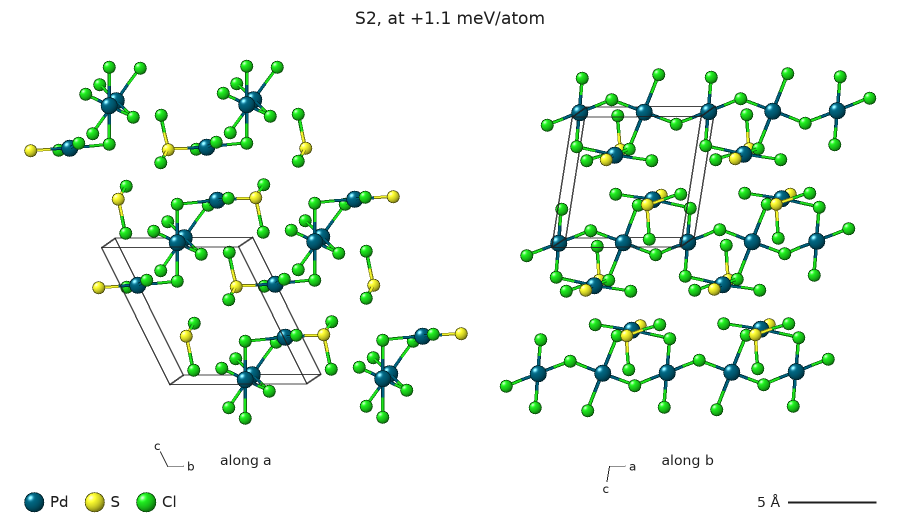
S2, at +1.1 meV/atom, seen along a (left) and along b (right), with its conventional cell outlined.

S3, with 54 atoms in the cell that was calculated:
P1; a 7.821, b 8.816, c 21.680, α 79.5, β 85.7, γ 64.1
Pd 0.348 0.477 0.221
Pd 0.662 0.160 0.123
Pd 0.507 0.675 0.332
Pd 0.504 0.820 0.164
Pd 0.360 0.171 0.541
Pd 0.614 0.861 0.454
Pd 0.492 0.340 0.664
Pd 0.492 0.516 0.499
Pd 0.381 0.819 0.879
Pd 0.626 0.509 0.787
Pd 0.515 0.993 0.001
Pd 0.504 0.165 0.832
S 0.929 0.192 0.105
S 0.122 0.443 0.282
S 0.889 0.881 0.445
S 0.091 0.143 0.554
S 0.898 0.533 0.776
S 0.112 0.790 0.894
Cl 0.010 0.308 0.249
Cl 0.773 0.092 0.223
Cl 0.915 0.683 0.265
Cl 0.098 0.965 0.079
Cl 0.713 0.810 0.082
Cl 0.305 0.834 0.249
Cl 0.182 0.532 0.132
Cl 0.907 0.357 0.026
Cl 0.400 0.108 0.157
Cl 0.505 0.426 0.315
Cl 0.586 0.536 0.164
Cl 0.565 0.220 0.019
Cl 0.106 0.979 0.633
Cl 0.713 0.785 0.556
Cl 0.920 0.371 0.579
Cl 0.062 0.643 0.429
Cl 0.700 0.507 0.417
Cl 0.291 0.524 0.584
Cl 0.261 0.247 0.439
Cl 0.901 0.027 0.364
Cl 0.346 0.810 0.482
Cl 0.436 0.116 0.647
Cl 0.631 0.222 0.515
Cl 0.528 0.918 0.349
Cl 0.122 0.644 0.977
Cl 0.722 0.434 0.889
Cl 0.936 0.027 0.911
Cl 0.069 0.300 0.755
Cl 0.694 0.155 0.745
Cl 0.315 0.175 0.920
Cl 0.275 0.892 0.778
Cl 0.895 0.689 0.696
Cl 0.356 0.459 0.813
Cl 0.466 0.764 0.984
Cl 0.649 0.870 0.850
Cl 0.550 0.565 0.681
Pd has 4 S/Cl at 2.22–2.35 Å; S–Cl contacts of 2.00–2.02 Å.
Volume 24.48 Å³/atom. Energy +4.9 meV/atom.
By those neighbours, the Pd polyhedra share corners with one another and form chains. All the bonds between cations and anions together form isolated groups and chains.

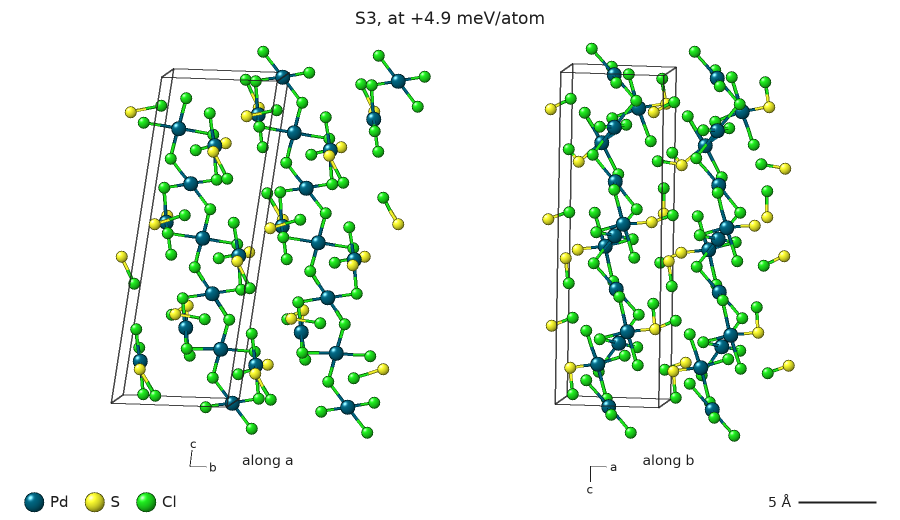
S3, at +4.9 meV/atom, seen along a (left) and along b (right), with its conventional cell outlined.

S4, with 18 atoms in the cell that was calculated:
P-1; a 6.504, b 7.148, c 10.548, α 108.5, β 93.7, γ 103.4
Pd 1g 0.000 0.500 0.500
Pd 2i 0.486 0.909 0.329
Pd 1h 0.500 0.500 0.500
S 2i 0.210 0.760 0.167
Cl 2i 0.737 0.501 0.951
Cl 2i 0.762 0.080 0.960
Cl 2i 0.244 0.942 0.483
Cl 2i 0.196 0.352 0.342
Cl 2i 0.267 0.106 0.813
Cl 2i 0.275 0.530 0.661
Pd has 4 S/Cl at 2.21–2.34 Å; S–Cl contacts of 2.01 Å.
Volume 24.85 Å³/atom. Energy +5.3 meV/atom.
By those neighbours, the Pd polyhedra share edges with one another and form isolated groups and chains. All the bonds between cations and anions together form isolated groups and chains.

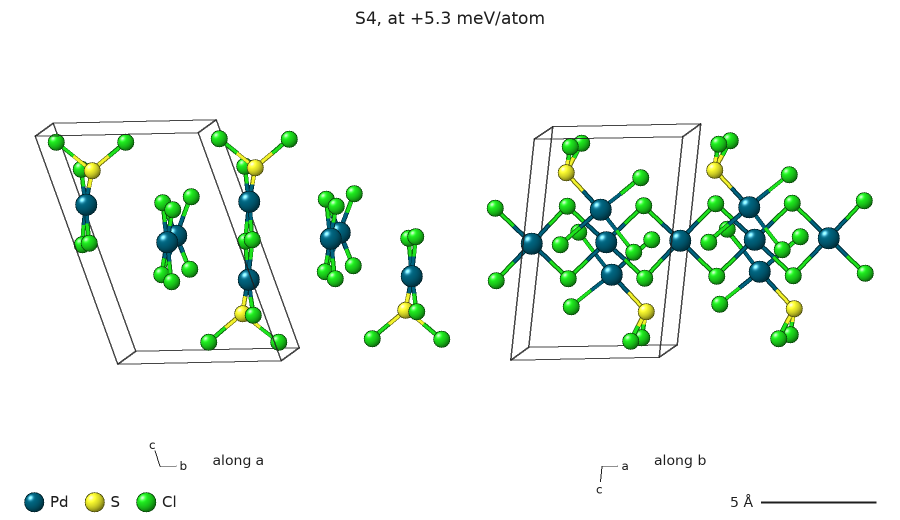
S4, at +5.3 meV/atom, seen along a (left) and along b (right), with its conventional cell outlined.

S5, with 36 atoms in the cell that was calculated:
P1; a 6.620, b 8.931, c 15.208, α 91.8, β 96.9, γ 96.8
Pd 0.263 0.333 0.776
Pd 0.994 0.789 0.820
Pd 0.048 0.823 0.605
Pd 0.764 0.334 0.778
Pd 0.240 0.663 0.224
Pd 0.954 0.175 0.396
Pd 0.008 0.209 0.181
Pd 0.740 0.664 0.225
S 0.715 0.747 0.888
S 0.321 0.789 0.540
S 0.681 0.209 0.462
S 0.287 0.252 0.113
Cl 0.275 0.565 0.515
Cl 0.256 0.419 0.030
Cl 0.782 0.838 0.693
Cl 0.269 0.855 0.738
Cl 0.701 0.128 0.583
Cl 0.740 0.930 0.970
Cl 0.524 0.488 0.726
Cl 0.825 0.789 0.478
Cl 0.513 0.211 0.851
Cl 0.003 0.181 0.828
Cl 0.012 0.457 0.704
Cl 0.213 0.741 0.939
Cl 0.263 0.068 0.032
Cl 0.302 0.870 0.418
Cl 0.734 0.143 0.263
Cl 0.221 0.160 0.308
Cl 0.747 0.578 0.971
Cl 0.729 0.434 0.487
Cl 0.490 0.786 0.150
Cl 0.790 0.257 0.062
Cl 0.480 0.510 0.275
Cl 0.991 0.541 0.298
Cl 0.001 0.816 0.173
Cl 0.178 0.210 0.523
Pd has 4 S/Cl at 2.21–2.35 Å; S–Cl contacts of 2.00–2.01 Å.
Volume 24.60 Å³/atom. Energy +5.6 meV/atom.
By those neighbours, the Pd polyhedra share edges with one another and form isolated groups and chains. All the bonds between cations and anions together form isolated groups and chains.

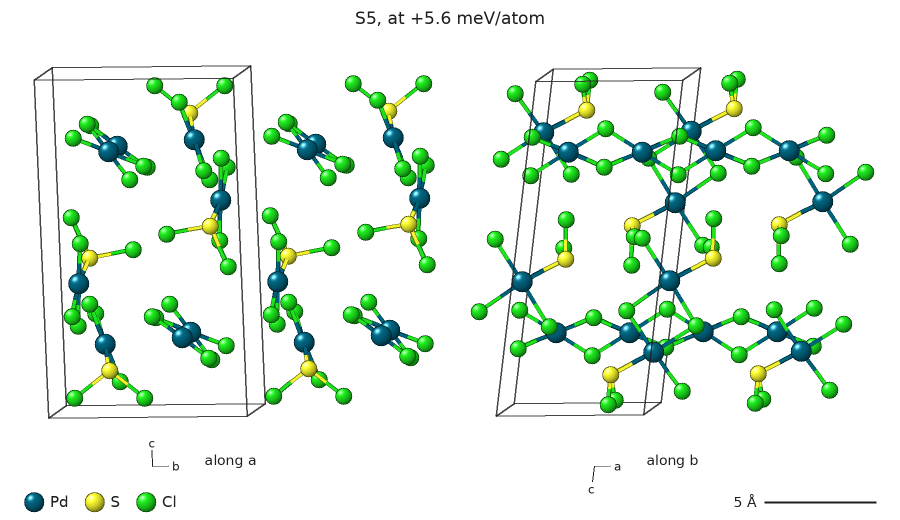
S5, at +5.6 meV/atom, seen along a (left) and along b (right), with its conventional cell outlined.

S6, with 18 atoms in the cell that was calculated:
P-1; a 6.276, b 8.175, c 8.865, α 98.2, β 96.3, γ 98.2
Pd 1d 0.500 0.000 0.000
Pd 2i 0.490 0.620 0.172
Pd 1a 0.000 0.000 0.000
S 2i 0.782 0.367 0.687
Cl 2i 0.737 0.812 0.334
Cl 2i 0.803 0.178 0.128
Cl 2i 0.289 0.048 0.193
Cl 2i 0.715 0.182 0.508
Cl 2i 0.252 0.416 0.996
Cl 2i 0.773 0.569 0.581
Pd has 4 S/Cl at 2.23–2.34 Å; S–Cl contacts of 1.99–2.02 Å.
Volume 24.54 Å³/atom. Energy +5.8 meV/atom.
By those neighbours, the Pd polyhedra share edges with one another and form isolated groups and chains. All the bonds between cations and anions together form isolated groups and chains.

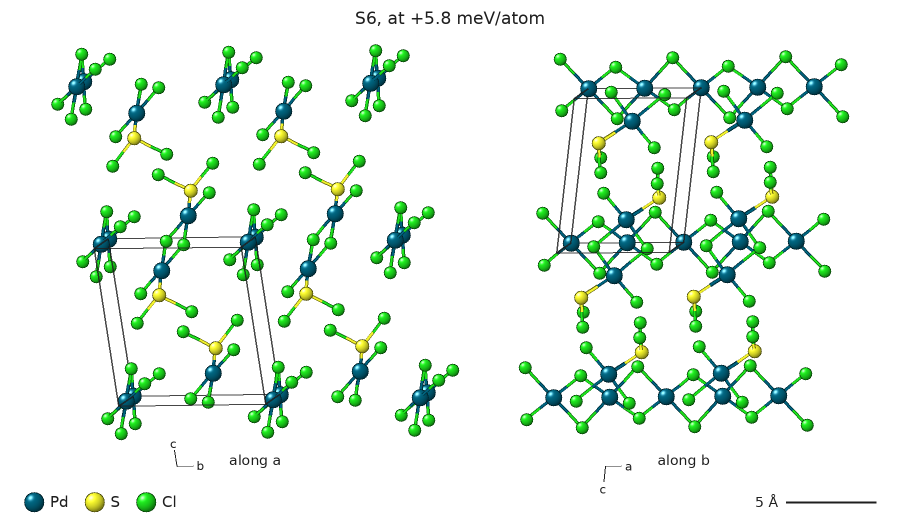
S6, at +5.8 meV/atom, seen along a (left) and along b (right), with its conventional cell outlined.

S7, with 36 atoms in the cell that was calculated:
P1; a 6.364, b 11.319, c 12.922, α 73.4, β 80.1, γ 81.8
Pd 0.087 0.750 0.174
Pd 0.597 0.657 0.900
Pd 0.576 0.845 0.449
Pd 0.587 0.251 0.675
Pd 0.587 0.750 0.174
Pd 0.597 0.156 0.400
Pd 0.577 0.345 0.949
Pd 0.087 0.250 0.675
S 0.305 0.729 0.519
S 0.868 0.271 0.331
S 0.306 0.229 0.019
S 0.868 0.772 0.831
Cl 0.349 0.818 0.908
Cl 0.825 0.183 0.942
Cl 0.369 0.098 0.696
Cl 0.286 0.854 0.246
Cl 0.888 0.147 0.602
Cl 0.805 0.903 0.153
Cl 0.352 0.569 0.477
Cl 0.821 0.431 0.372
Cl 0.842 0.483 0.893
Cl 0.347 0.672 0.678
Cl 0.826 0.328 0.172
Cl 0.332 0.519 0.955
Cl 0.348 0.318 0.409
Cl 0.825 0.683 0.441
Cl 0.805 0.404 0.654
Cl 0.285 0.354 0.747
Cl 0.889 0.646 0.102
Cl 0.370 0.597 0.196
Cl 0.353 0.070 0.977
Cl 0.822 0.932 0.872
Cl 0.842 0.982 0.394
Cl 0.348 0.172 0.178
Cl 0.826 0.829 0.672
Cl 0.331 0.018 0.456
Pd has 4 S/Cl at 2.22–2.34 Å; S–Cl contacts of 1.99–2.02 Å.
Volume 24.29 Å³/atom. Energy +6.0 meV/atom.
By those neighbours, the Pd polyhedra share edges with one another and form isolated groups and chains. All the bonds between cations and anions together form isolated groups and chains.

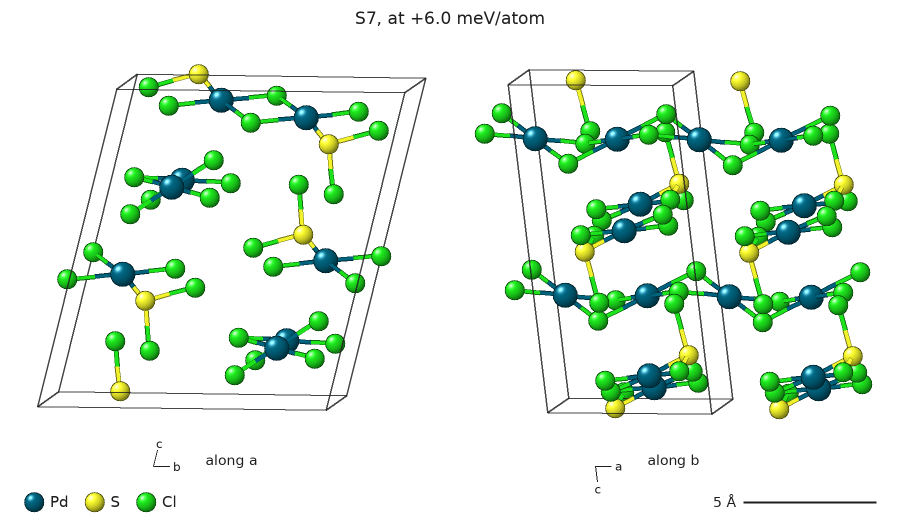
S7, at +6.0 meV/atom, seen along a (left) and along b (right), with its conventional cell outlined.

S8, with 18 atoms in the cell that was calculated:
P-1; a 6.634, b 7.365, c 9.762, α 101.5, β 109.4, γ 91.3
Pd 1g 0.000 0.500 0.500
Pd 2i 0.484 0.889 0.327
Pd 1h 0.500 0.500 0.500
S 2i 0.208 0.788 0.119
Cl 2i 0.737 0.457 0.988
Cl 2i 0.759 0.048 0.017
Cl 2i 0.243 0.998 0.445
Cl 2i 0.162 0.449 0.322
Cl 2i 0.267 0.201 0.777
Cl 2i 0.333 0.637 0.662
Pd has 4 S/Cl at 2.22–2.33 Å; S–Cl contacts of 2.00–2.02 Å.
Volume 24.38 Å³/atom. Energy +6.4 meV/atom.
By those neighbours, the Pd polyhedra share edges with one another and form isolated groups and chains. All the bonds between cations and anions together form isolated groups and chains.

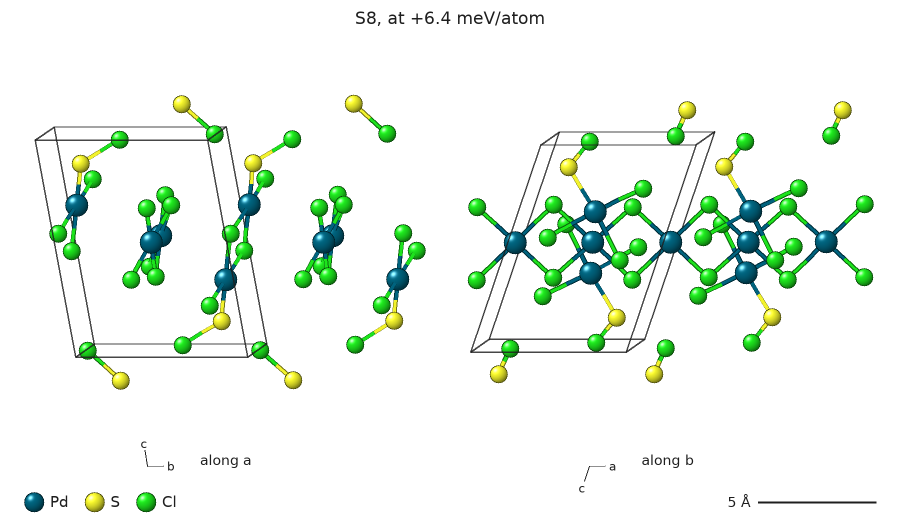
S8, at +6.4 meV/atom, seen along a (left) and along b (right), with its conventional cell outlined.

S9, with 54 atoms in the cell that was calculated:
P1; a 7.879, b 11.760, c 15.744, α 105.8, β 99.7, γ 94.7
Pd 0.676 0.418 0.286
Pd 0.315 0.906 0.381
Pd 0.989 0.836 0.169
Pd 0.992 0.004 0.003
Pd 0.666 0.092 0.620
Pd 0.360 0.581 0.703
Pd 0.995 0.494 0.499
Pd 0.991 0.662 0.332
Pd 0.660 0.760 0.956
Pd 0.320 0.245 0.044
Pd 0.994 0.167 0.832
Pd 0.016 0.333 0.670
S 0.595 0.926 0.370
S 0.396 0.398 0.297
S 0.571 0.613 0.630
S 0.387 0.073 0.633
S 0.599 0.268 0.033
S 0.382 0.738 0.965
Cl 0.348 0.287 0.369
Cl 0.435 0.170 0.157
Cl 0.390 0.558 0.387
Cl 0.597 0.765 0.283
Cl 0.137 0.354 0.550
Cl 0.870 0.987 0.123
Cl 0.546 0.163 0.506
Cl 0.639 0.033 0.294
Cl 0.033 0.865 0.404
Cl 0.797 0.340 0.399
Cl 0.955 0.460 0.261
Cl 0.208 0.978 0.263
Cl 0.343 0.967 0.710
Cl 0.431 0.831 0.495
Cl 0.393 0.235 0.721
Cl 0.616 0.444 0.582
Cl 0.115 0.020 0.883
Cl 0.863 0.637 0.449
Cl 0.538 0.839 0.846
Cl 0.795 0.691 0.713
Cl 0.117 0.527 0.758
Cl 0.778 0.022 0.739
Cl 0.942 0.133 0.592
Cl 0.185 0.651 0.599
Cl 0.337 0.619 0.032
Cl 0.537 0.516 0.805
Cl 0.377 0.893 0.058
Cl 0.602 0.107 0.945
Cl 0.113 0.686 0.214
Cl 0.874 0.314 0.783
Cl 0.558 0.498 0.176
Cl 0.639 0.376 0.957
Cl 0.039 0.208 0.069
Cl 0.769 0.692 0.076
Cl 0.944 0.802 0.936
Cl 0.211 0.313 0.924
Pd has 4 S/Cl at 2.22–2.34 Å; S–Cl contacts of 1.99–2.03 Å.
Volume 25.39 Å³/atom. Energy +6.4 meV/atom.
By those neighbours, the Pd polyhedra share corners with one another and form chains. All the bonds between cations and anions together form isolated groups and chains.

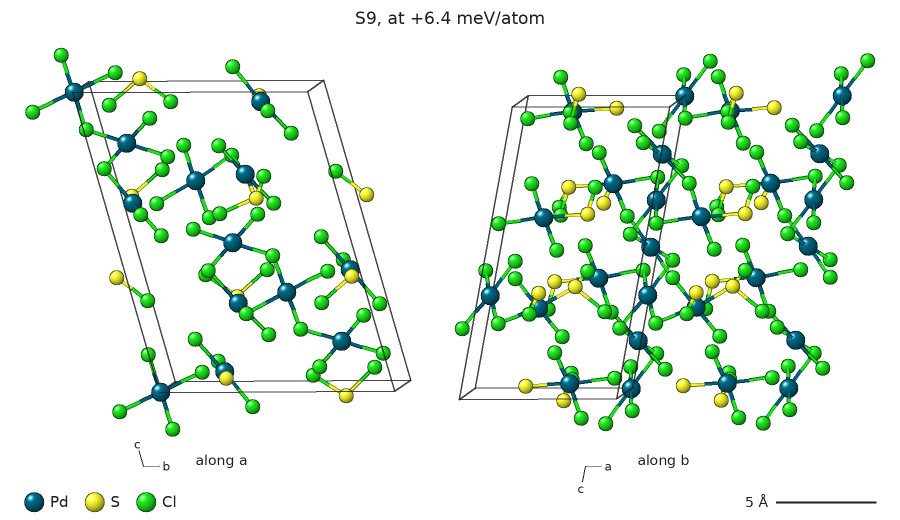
S9, at +6.4 meV/atom, seen along a (left) and along b (right), with its conventional cell outlined.

S10, with 54 atoms in the cell that was calculated:
P1; a 8.222, b 8.819, c 18.861, α 100.8, β 91.6, γ 98.4
Pd 0.000 0.500 0.667
Pd 0.541 0.716 0.996
Pd 0.379 0.329 0.671
Pd 0.959 0.524 0.833
Pd 0.085 0.451 0.334
Pd 0.621 0.673 0.663
Pd 0.458 0.284 0.337
Pd 0.041 0.476 0.500
Pd 0.915 0.549 0.000
Pd 0.696 0.630 0.329
Pd 0.303 0.369 0.005
Pd 0.000 0.500 0.167
S 0.343 0.200 0.761
S 0.576 0.843 0.905
S 0.424 0.156 0.428
S 0.657 0.801 0.572
S 0.272 0.240 0.095
S 0.727 0.759 0.238
Cl 0.794 0.846 0.745
Cl 0.128 0.197 0.923
Cl 0.155 0.640 0.767
Cl 0.987 0.731 0.929
Cl 0.931 0.317 0.737
Cl 0.761 0.409 0.899
Cl 0.163 0.018 0.739
Cl 0.754 0.028 0.927
Cl 0.353 0.529 0.919
Cl 0.544 0.093 0.758
Cl 0.373 0.949 0.908
Cl 0.563 0.517 0.750
Cl 0.871 0.802 0.410
Cl 0.207 0.155 0.589
Cl 0.238 0.592 0.435
Cl 0.069 0.684 0.596
Cl 0.012 0.269 0.404
Cl 0.844 0.360 0.566
Cl 0.246 0.973 0.407
Cl 0.838 0.982 0.594
Cl 0.437 0.485 0.584
Cl 0.626 0.050 0.425
Cl 0.457 0.909 0.576
Cl 0.646 0.471 0.414
Cl 0.719 0.889 0.076
Cl 0.280 0.110 0.257
Cl 0.080 0.686 0.099
Cl 0.157 0.640 0.266
Cl 0.843 0.360 0.067
Cl 0.920 0.314 0.235
Cl 0.083 0.066 0.076
Cl 0.916 0.934 0.257
Cl 0.511 0.441 0.250
Cl 0.465 0.124 0.090
Cl 0.534 0.875 0.243
Cl 0.488 0.558 0.083
Pd has 4 S/Cl at 2.22–2.35 Å; S–Cl contacts of 1.99–2.02 Å.
Volume 24.57 Å³/atom. Energy +6.7 meV/atom.
By those neighbours, the Pd polyhedra share edges with one another and form isolated groups and chains. All the bonds between cations and anions together form isolated groups and chains.

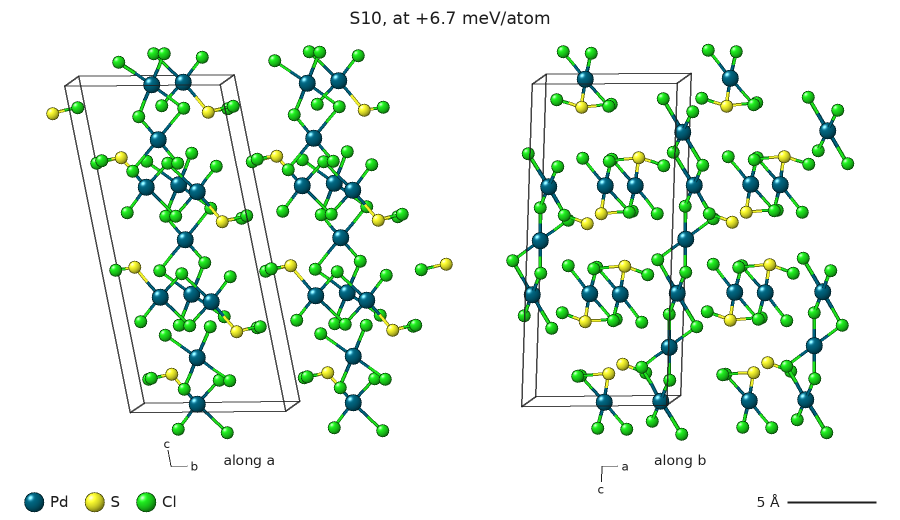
S10, at +6.7 meV/atom, seen along a (left) and along b (right), with its conventional cell outlined.

S11, with 36 atoms in the cell that was calculated:
P1; a 6.609, b 10.756, c 13.199, α 88.6, β 77.9, γ 83.2
Pd 0.184 0.975 0.512
Pd 0.998 0.067 0.256
Pd 0.013 0.962 0.791
Pd 0.684 0.974 0.513
Pd 0.205 0.493 0.011
Pd 0.977 0.663 0.725
Pd 0.037 0.362 0.308
Pd 0.704 0.493 0.013
S 0.726 0.984 0.223
S 0.289 0.048 0.815
S 0.705 0.567 0.709
S 0.320 0.457 0.305
Cl 0.239 0.235 0.809
Cl 0.281 0.012 0.966
Cl 0.761 0.240 0.322
Cl 0.258 0.175 0.297
Cl 0.733 0.038 0.075
Cl 0.788 0.799 0.212
Cl 0.482 0.840 0.459
Cl 0.774 0.126 0.852
Cl 0.391 0.116 0.553
Cl 0.886 0.110 0.565
Cl 0.978 0.832 0.473
Cl 0.244 0.910 0.188
Cl 0.282 0.635 0.258
Cl 0.298 0.477 0.458
Cl 0.748 0.847 0.763
Cl 0.245 0.784 0.736
Cl 0.744 0.549 0.555
Cl 0.743 0.388 0.755
Cl 0.467 0.349 0.046
Cl 0.811 0.538 0.316
Cl 0.448 0.632 0.965
Cl 0.939 0.638 0.981
Cl 0.963 0.354 0.057
Cl 0.214 0.491 0.696
Pd has 4 S/Cl at 2.22–2.35 Å; S–Cl contacts of 1.99–2.01 Å.
Volume 25.30 Å³/atom. Energy +6.7 meV/atom.
By those neighbours, the Pd polyhedra share edges with one another and form isolated groups and chains. All the bonds between cations and anions together form isolated groups and chains.

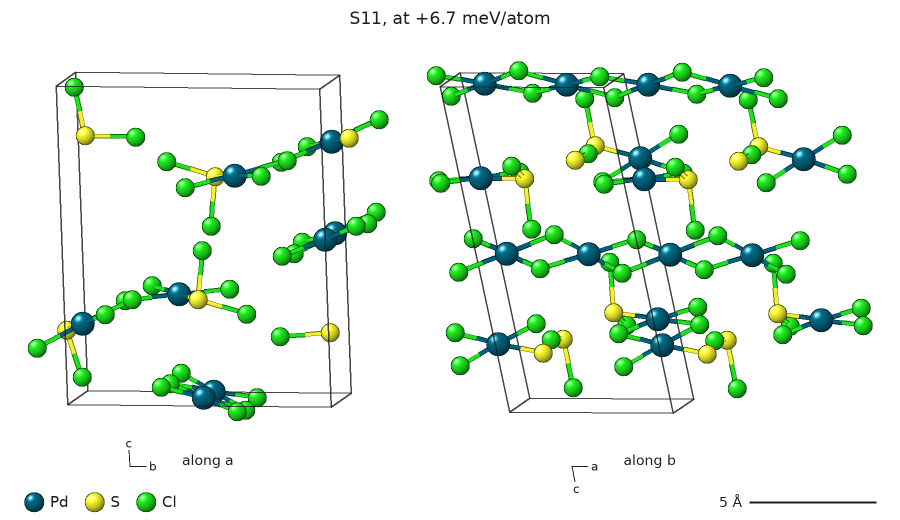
S11, at +6.7 meV/atom, seen along a (left) and along b (right), with its conventional cell outlined.

S12, with 36 atoms in the cell that was calculated:
P1; a 7.827, b 8.810, c 14.524, α 77.5, β 84.1, γ 64.3
Pd 0.625 0.306 0.319
Pd 0.383 0.703 0.184
Pd 0.518 0.994 0.999
Pd 0.508 0.005 0.250
Pd 0.669 0.280 0.816
Pd 0.354 0.692 0.670
Pd 0.515 0.000 0.503
Pd 0.510 0.980 0.755
S 0.115 0.687 0.162
S 0.900 0.317 0.332
S 0.131 0.718 0.577
S 0.936 0.295 0.843
Cl 0.914 0.380 0.454
Cl 0.276 0.678 0.336
Cl 0.072 0.063 0.355
Cl 0.941 0.940 0.133
Cl 0.316 0.097 0.121
Cl 0.711 0.915 0.376
Cl 0.724 0.328 0.166
Cl 0.129 0.618 0.037
Cl 0.651 0.727 0.225
Cl 0.537 0.260 0.478
Cl 0.357 0.281 0.278
Cl 0.469 0.749 0.025
Cl 0.912 0.383 0.962
Cl 0.186 0.661 0.803
Cl 0.103 0.043 0.883
Cl 0.925 0.942 0.600
Cl 0.312 0.077 0.627
Cl 0.718 0.891 0.878
Cl 0.782 0.309 0.666
Cl 0.016 0.552 0.626
Cl 0.591 0.696 0.756
Cl 0.569 0.239 0.972
Cl 0.408 0.262 0.765
Cl 0.514 0.734 0.528
Pd has 4 S/Cl at 2.22–2.35 Å; S–Cl contacts of 2.00–2.02 Å.
Volume 24.47 Å³/atom. Energy +6.8 meV/atom.
By those neighbours, the Pd polyhedra share corners with one another and form chains. All the bonds between cations and anions together form isolated groups and chains.

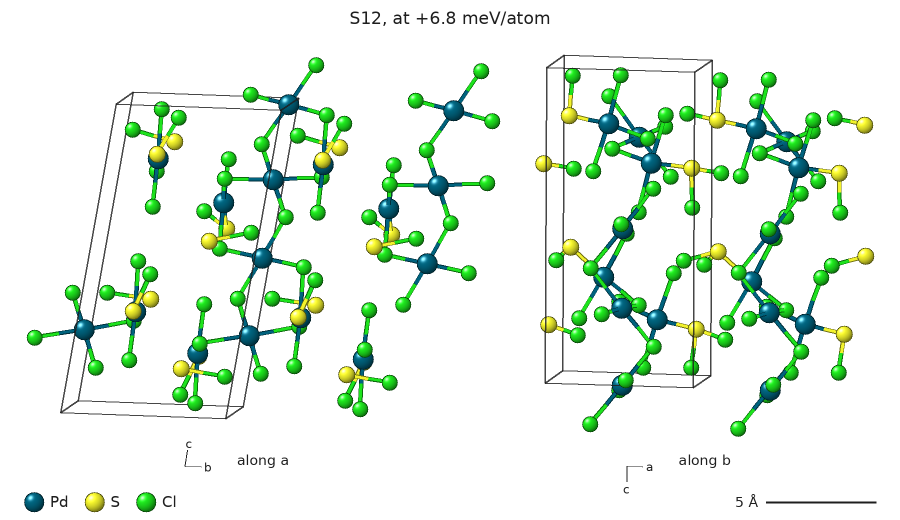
S12, at +6.8 meV/atom, seen along a (left) and along b (right), with its conventional cell outlined.

S13, with 36 atoms in the cell that was calculated:
P1; a 7.349, b 7.821, c 16.073, α 80.9, β 80.1, γ 85.1
Pd 0.138 0.829 0.645
Pd 0.842 0.653 0.853
Pd 0.510 0.905 0.004
Pd 0.017 0.890 0.002
Pd 0.157 0.131 0.147
Pd 0.836 0.383 0.352
Pd 0.487 0.610 0.495
Pd 0.987 0.610 0.493
S 0.670 0.429 0.862
S 0.177 0.104 0.655
S 0.801 0.102 0.352
S 0.204 0.411 0.145
Cl 0.414 0.123 0.697
Cl 0.114 0.494 0.832
Cl 0.239 0.196 0.529
Cl 0.732 0.289 0.971
Cl 0.732 0.448 0.546
Cl 0.262 0.067 0.957
Cl 0.834 0.926 0.668
Cl 0.768 0.274 0.775
Cl 0.997 0.900 0.861
Cl 0.449 0.744 0.616
Cl 0.058 0.555 0.628
Cl 0.556 0.810 0.873
Cl 0.463 0.442 0.163
Cl 0.139 0.281 0.336
Cl 0.225 0.490 0.018
Cl 0.784 0.020 0.479
Cl 0.758 0.733 0.047
Cl 0.241 0.772 0.444
Cl 0.860 0.247 0.159
Cl 0.544 0.064 0.335
Cl 0.917 0.663 0.356
Cl 0.461 0.015 0.131
Cl 0.054 0.859 0.144
Cl 0.526 0.475 0.376
Pd has 4 S/Cl at 2.22–2.35 Å; S–Cl contacts of 2.00–2.03 Å.
Volume 24.91 Å³/atom. Energy +7.0 meV/atom.
By those neighbours, the Pd polyhedra share corners with one another and form chains. All the bonds between cations and anions together form isolated groups and chains.

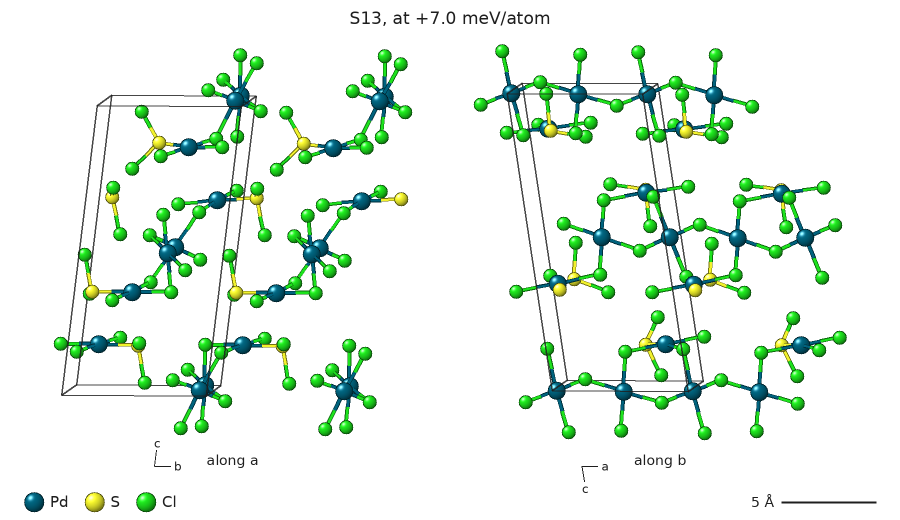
S13, at +7.0 meV/atom, seen along a (left) and along b (right), with its conventional cell outlined.

S14, with 36 atoms in the cell that was calculated:
P-1; a 7.787, b 8.825, c 14.239, α 78.2, β 83.9, γ 65.0
Pd 2i 0.652 0.813 0.835
Pd 2i 0.346 0.218 0.686
Pd 1h 0.500 0.500 0.500
Pd 2i 0.504 0.523 0.746
Pd 1e 0.500 0.500 0.000
S 2i 0.081 0.201 0.656
S 2i 0.883 0.782 0.926
Cl 2i 0.985 0.958 0.881
Cl 2i 0.227 0.192 0.839
Cl 2i 0.094 0.571 0.889
Cl 2i 0.915 0.451 0.622
Cl 2i 0.296 0.605 0.624
Cl 2i 0.709 0.435 0.872
Cl 2i 0.820 0.845 0.698
Cl 2i 0.110 0.123 0.531
Cl 2i 0.605 0.242 0.739
Cl 2i 0.484 0.772 0.978
Cl 2i 0.416 0.807 0.747
Cl 2i 0.454 0.253 0.528
Pd has 4 S/Cl at 2.22–2.36 Å; S–Cl contacts of 2.00–2.02 Å.
Volume 24.11 Å³/atom. Energy +7.0 meV/atom.
By those neighbours, the Pd polyhedra share corners with one another and form chains. All the bonds between cations and anions together form isolated groups and chains.

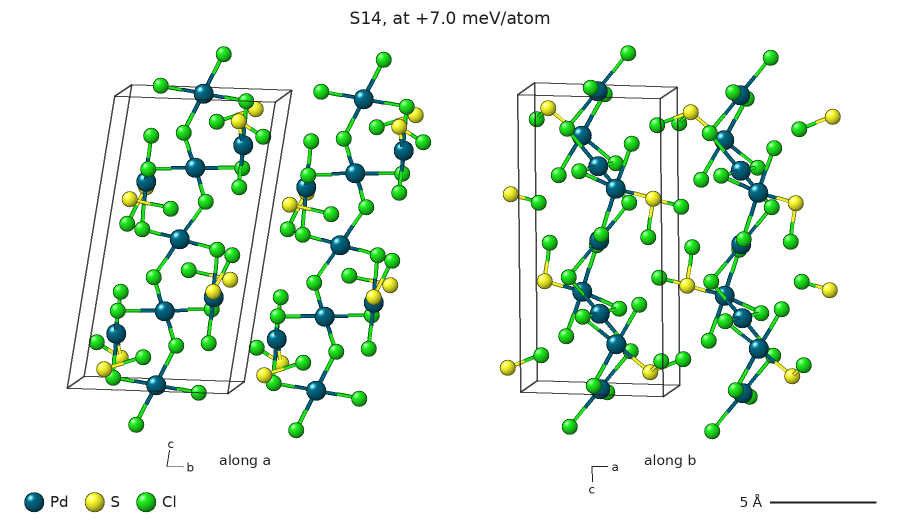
S14, at +7.0 meV/atom, seen along a (left) and along b (right), with its conventional cell outlined.

S15, with 36 atoms in the cell that was calculated:
P1; a 6.590, b 10.673, c 13.381, α 89.1, β 77.2, γ 83.1
Pd 0.614 0.238 0.243
Pd 0.543 0.299 0.977
Pd 0.571 0.204 0.516
Pd 0.114 0.237 0.243
Pd 0.280 0.744 0.744
Pd 0.532 0.905 0.451
Pd 0.581 0.596 0.037
Pd 0.781 0.744 0.742
S 0.849 0.289 0.541
S 0.268 0.216 0.948
S 0.862 0.693 0.038
S 0.255 0.809 0.444
Cl 0.785 0.139 0.905
Cl 0.333 0.368 0.586
Cl 0.538 0.604 0.787
Cl 0.307 0.363 0.314
Cl 0.920 0.113 0.172
Cl 0.024 0.885 0.698
Cl 0.800 0.477 0.539
Cl 0.320 0.028 0.948
Cl 0.304 0.091 0.489
Cl 0.836 0.248 0.689
Cl 0.285 0.259 0.800
Cl 0.807 0.408 0.012
Cl 0.766 0.729 0.422
Cl 0.835 0.716 0.189
Cl 0.818 0.381 0.284
Cl 0.040 0.601 0.783
Cl 0.520 0.887 0.705
Cl 0.411 0.094 0.202
Cl 0.822 0.872 0.991
Cl 0.294 0.630 0.491
Cl 0.306 0.472 0.048
Cl 0.350 0.774 0.058
Cl 0.286 0.786 0.293
Cl 0.806 0.028 0.450
Pd has 4 S/Cl at 2.22–2.35 Å; S–Cl contacts of 1.99–2.01 Å.
Volume 25.30 Å³/atom. Energy +7.0 meV/atom.
By those neighbours, the Pd polyhedra share edges with one another and form isolated groups and chains. All the bonds between cations and anions together form isolated groups and chains.

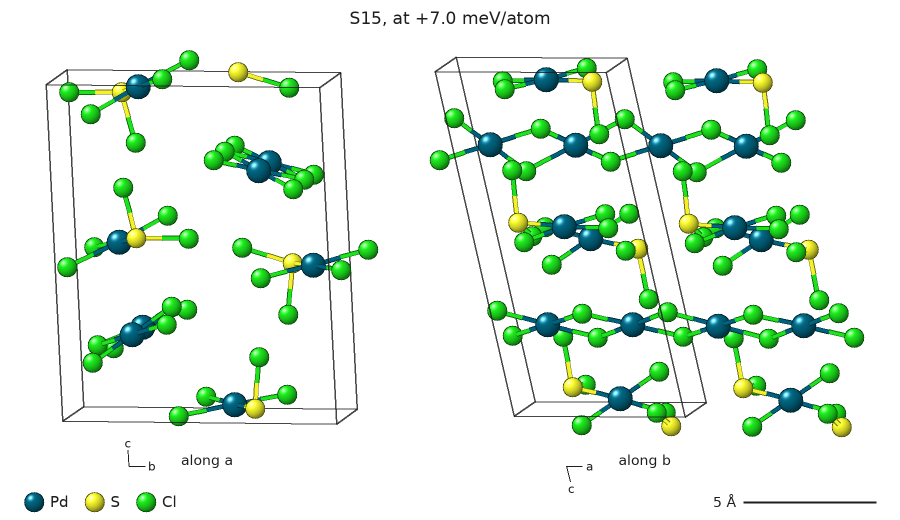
S15, at +7.0 meV/atom, seen along a (left) and along b (right), with its conventional cell outlined.

S16, with 36 atoms in the cell that was calculated:
P1; a 6.614, b 10.808, c 13.132, α 87.5, β 79.1, γ 82.8
Pd 0.756 0.253 0.250
Pd 0.496 0.299 0.980
Pd 0.498 0.197 0.519
Pd 0.257 0.253 0.251
Pd 0.251 0.751 0.752
Pd 0.461 0.902 0.461
Pd 0.532 0.594 0.039
Pd 0.753 0.750 0.749
S 0.772 0.282 0.546
S 0.222 0.214 0.953
S 0.806 0.689 0.051
S 0.187 0.807 0.451
Cl 0.737 0.138 0.920
Cl 0.256 0.358 0.579
Cl 0.519 0.607 0.786
Cl 0.464 0.395 0.289
Cl 0.050 0.113 0.212
Cl 0.988 0.893 0.712
Cl 0.716 0.467 0.546
Cl 0.276 0.028 0.956
Cl 0.235 0.087 0.485
Cl 0.769 0.236 0.697
Cl 0.224 0.257 0.802
Cl 0.760 0.410 0.012
Cl 0.694 0.728 0.443
Cl 0.299 0.767 0.059
Cl 0.963 0.392 0.292
Cl 0.016 0.608 0.790
Cl 0.486 0.893 0.714
Cl 0.550 0.113 0.210
Cl 0.768 0.868 0.003
Cl 0.225 0.628 0.499
Cl 0.263 0.474 0.035
Cl 0.770 0.708 0.205
Cl 0.220 0.788 0.297
Cl 0.732 0.023 0.462
Pd has 4 S/Cl at 2.22–2.35 Å; S–Cl contacts of 1.99–2.01 Å.
Volume 25.40 Å³/atom. Energy +7.1 meV/atom.
By those neighbours, the Pd polyhedra share edges with one another and form isolated groups and chains. All the bonds between cations and anions together form isolated groups and chains.

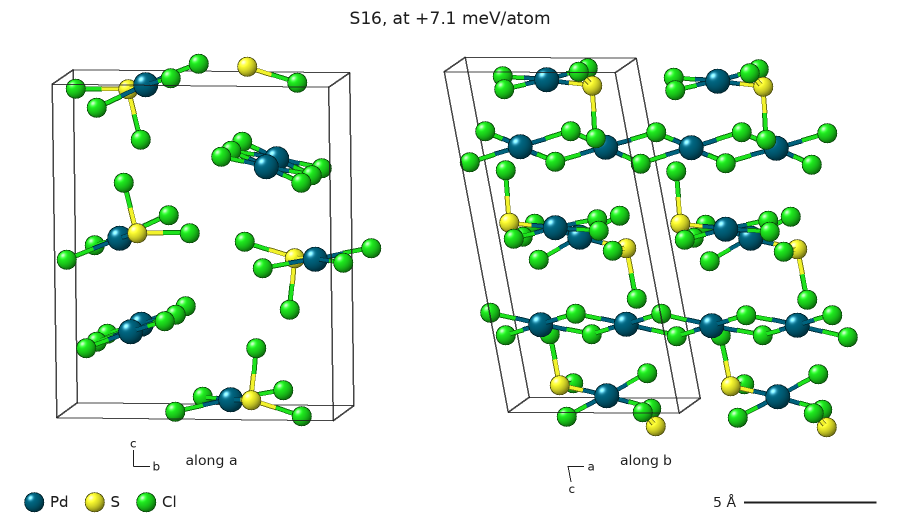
S16, at +7.1 meV/atom, seen along a (left) and along b (right), with its conventional cell outlined.

S17, with 36 atoms in the cell that was calculated:
P-1; a 8.246, b 8.797, c 12.659, α 77.1, β 88.2, γ 81.4
Pd 2i 0.564 0.038 0.751
Pd 2i 0.937 0.205 0.756
Pd 1d 0.500 0.000 0.000
Pd 2i 0.823 0.142 0.258
Pd 1f 0.500 0.000 0.500
S 2i 0.108 0.674 0.107
S 2i 0.219 0.736 0.606
Cl 2i 0.658 0.320 0.136
Cl 2i 0.293 0.109 0.099
Cl 2i 0.482 0.215 0.857
Cl 2i 0.285 0.489 0.139
Cl 2i 0.116 0.012 0.872
Cl 2i 0.907 0.567 0.112
Cl 2i 0.769 0.384 0.636
Cl 2i 0.410 0.180 0.603
Cl 2i 0.354 0.147 0.351
Cl 2i 0.406 0.560 0.634
Cl 2i 0.999 0.947 0.374
Cl 2i 0.026 0.618 0.615
Pd has 4 S/Cl at 2.23–2.34 Å; S–Cl contacts of 1.99–2.02 Å.
Volume 24.58 Å³/atom. Energy +7.1 meV/atom.
By those neighbours, the Pd polyhedra share edges with one another and form isolated groups and chains. All the bonds between cations and anions together form isolated groups and chains.

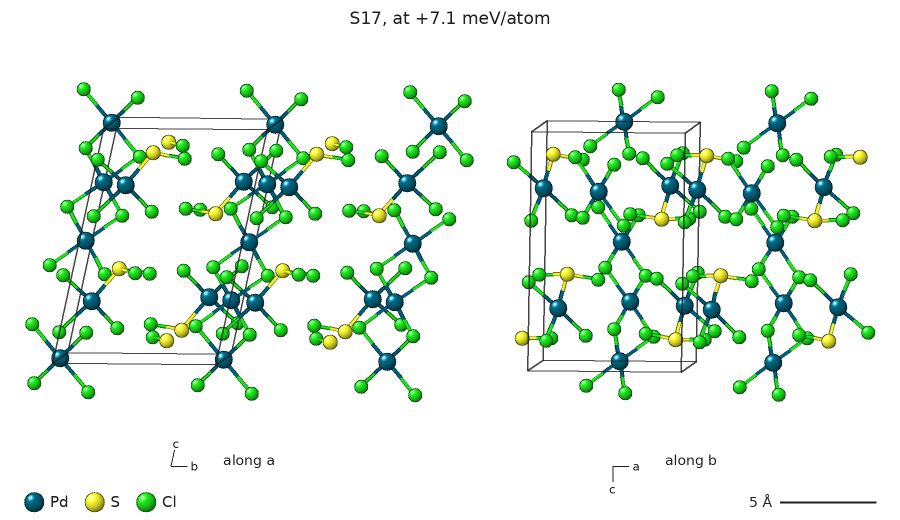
S17, at +7.1 meV/atom, seen along a (left) and along b (right), with its conventional cell outlined.

S18, with 36 atoms in the cell that was calculated:
P1; a 6.589, b 8.691, c 16.346, α 82.0, β 84.7, γ 77.0
Pd 0.215 0.450 0.272
Pd 0.979 0.346 0.066
Pd 0.013 0.687 0.442
Pd 0.715 0.451 0.273
Pd 0.263 0.589 0.737
Pd 0.961 0.352 0.568
Pd 0.995 0.693 0.944
Pd 0.763 0.590 0.738
S 0.714 0.225 0.099
S 0.292 0.787 0.402
S 0.682 0.251 0.608
S 0.260 0.814 0.911
Cl 0.252 0.933 0.296
Cl 0.269 0.940 0.486
Cl 0.743 0.544 0.991
Cl 0.231 0.494 0.019
Cl 0.710 0.119 0.998
Cl 0.783 0.037 0.185
Cl 0.501 0.282 0.328
Cl 0.783 0.893 0.380
Cl 0.444 0.584 0.194
Cl 0.926 0.621 0.217
Cl 0.987 0.314 0.350
Cl 0.221 0.165 0.139
Cl 0.190 0.002 0.825
Cl 0.263 0.919 0.013
Cl 0.736 0.569 0.500
Cl 0.238 0.469 0.511
Cl 0.705 0.098 0.524
Cl 0.722 0.105 0.714
Cl 0.533 0.455 0.816
Cl 0.752 0.873 0.872
Cl 0.476 0.758 0.682
Cl 0.990 0.727 0.660
Cl 0.051 0.419 0.793
Cl 0.191 0.146 0.631
Pd has 4 S/Cl at 2.22–2.35 Å; S–Cl contacts of 2.00–2.01 Å.
Volume 25.04 Å³/atom. Energy +7.2 meV/atom.
By those neighbours, the Pd polyhedra share edges with one another and form isolated groups and chains. All the bonds between cations and anions together form isolated groups and chains.

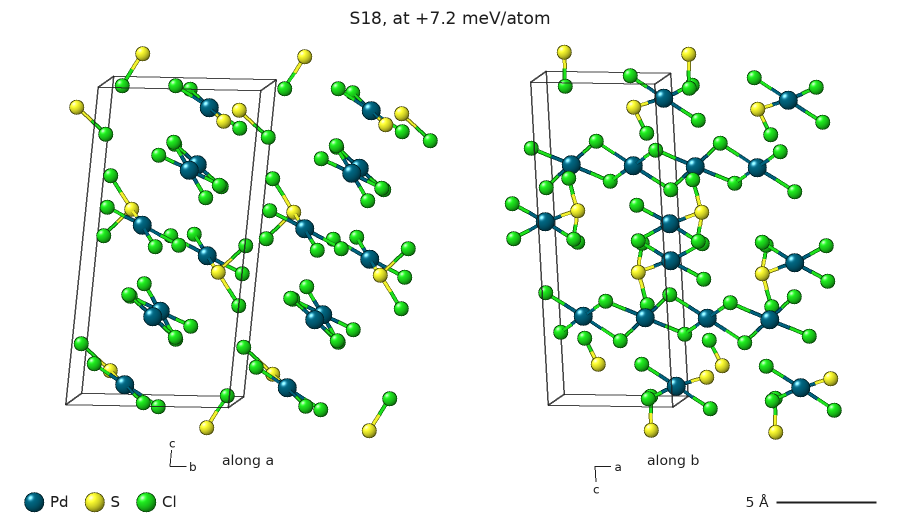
S18, at +7.2 meV/atom, seen along a (left) and along b (right), with its conventional cell outlined.

S19, with 54 atoms in the cell that was calculated:
P1; a 10.178, b 11.171, c 12.103, α 104.2, β 91.2, γ 96.7
Pd 0.036 0.910 0.733
Pd 0.967 0.081 0.259
Pd 0.001 0.496 0.996
Pd 0.167 0.314 0.153
Pd 0.686 0.242 0.386
Pd 0.636 0.436 0.927
Pd 0.678 0.848 0.676
Pd 0.836 0.677 0.838
Pd 0.367 0.555 0.065
Pd 0.317 0.748 0.606
Pd 0.325 0.142 0.315
Pd 0.502 0.995 0.496
S 0.314 0.543 0.576
S 0.689 0.447 0.415
S 0.881 0.884 0.194
S 0.454 0.751 0.143
S 0.549 0.240 0.848
S 0.122 0.107 0.798
Cl 0.873 0.532 0.416
Cl 0.151 0.730 0.472
Cl 0.646 0.496 0.581
Cl 0.356 0.494 0.411
Cl 0.912 0.486 0.817
Cl 0.091 0.505 0.174
Cl 0.852 0.260 0.519
Cl 0.130 0.459 0.576
Cl 0.044 0.293 0.304
Cl 0.867 0.944 0.616
Cl 0.958 0.698 0.688
Cl 0.136 0.047 0.376
Cl 0.415 0.860 0.040
Cl 0.810 0.108 0.133
Cl 0.325 0.796 0.267
Cl 0.021 0.824 0.085
Cl 0.587 0.812 0.493
Cl 0.768 0.871 0.857
Cl 0.523 0.526 0.190
Cl 0.905 0.792 0.314
Cl 0.707 0.650 0.987
Cl 0.515 0.227 0.250
Cl 0.650 0.024 0.361
Cl 0.805 0.397 0.042
Cl 0.099 0.199 0.677
Cl 0.480 0.465 0.802
Cl 0.982 0.167 0.906
Cl 0.677 0.196 0.724
Cl 0.235 0.120 0.134
Cl 0.416 0.178 0.498
Cl 0.193 0.883 0.858
Cl 0.588 0.131 0.951
Cl 0.353 0.966 0.630
Cl 0.198 0.594 0.949
Cl 0.296 0.341 0.004
Cl 0.488 0.763 0.741
Pd has 4 S/Cl at 2.21–2.36 Å; S–Cl contacts of 1.99–2.02 Å.
Volume 24.50 Å³/atom. Energy +7.5 meV/atom.

S20, with 36 atoms in the cell that was calculated:
P1; a 6.590, b 10.659, c 13.406, α 91.1, β 103.8, γ 98.9
Pd 0.334 0.750 0.752
Pd 0.327 0.703 0.019
Pd 0.350 0.801 0.485
Pd 0.834 0.749 0.752
Pd 0.302 0.245 0.250
Pd 0.323 0.101 0.548
Pd 0.351 0.401 0.953
Pd 0.802 0.245 0.250
S 0.622 0.720 0.456
S 0.055 0.785 0.048
S 0.630 0.307 0.954
S 0.041 0.194 0.543
Cl 0.578 0.869 0.095
Cl 0.099 0.636 0.407
Cl 0.571 0.388 0.214
Cl 0.015 0.625 0.675
Cl 0.142 0.894 0.798
Cl 0.549 0.116 0.309
Cl 0.564 0.531 0.449
Cl 0.113 0.975 0.054
Cl 0.091 0.909 0.523
Cl 0.613 0.763 0.309
Cl 0.064 0.743 0.194
Cl 0.586 0.593 0.984
Cl 0.559 0.283 0.567
Cl 0.113 0.220 0.930
Cl 0.525 0.605 0.705
Cl 0.056 0.374 0.191
Cl 0.034 0.101 0.286
Cl 0.653 0.874 0.829
Cl 0.586 0.127 0.994
Cl 0.085 0.375 0.502
Cl 0.081 0.525 0.944
Cl 0.611 0.287 0.802
Cl 0.058 0.216 0.694
Cl 0.595 0.978 0.563
Pd has 4 S/Cl at 2.22–2.35 Å; S–Cl contacts of 1.99–2.01 Å.
Volume 25.06 Å³/atom. Energy +7.5 meV/atom.

S21, with 18 atoms in the cell that was calculated:
P1; a 6.636, b 8.286, c 8.495, α 83.0, β 77.1, γ 87.8
Pd 0.754 0.501 0.501
Pd 0.016 0.873 0.670
Pd 0.987 0.125 0.331
Pd 0.255 0.499 0.498
S 0.288 0.803 0.778
S 0.716 0.195 0.224
Cl 0.771 0.390 0.058
Cl 0.722 0.014 0.084
Cl 0.250 0.022 0.461
Cl 0.754 0.977 0.541
Cl 0.282 0.983 0.918
Cl 0.234 0.607 0.942
Cl 0.472 0.354 0.641
Cl 0.228 0.264 0.135
Cl 0.538 0.646 0.357
Cl 0.039 0.643 0.354
Cl 0.970 0.358 0.647
Cl 0.776 0.734 0.866
Pd has 4 S/Cl at 2.22–2.35 Å; S–Cl contacts of 1.99–2.01 Å.
Volume 25.11 Å³/atom. Energy +7.6 meV/atom.

S22, with 18 atoms in the cell that was calculated:
P1; a 6.624, b 8.258, c 8.554, α 82.3, β 86.6, γ 77.1
Pd 0.223 0.490 0.535
Pd 0.973 0.367 0.132
Pd 0.008 0.709 0.878
Pd 0.722 0.493 0.537
S 0.704 0.249 0.194
S 0.286 0.808 0.791
Cl 0.237 0.962 0.590
Cl 0.285 0.964 0.952
Cl 0.739 0.593 0.003
Cl 0.235 0.508 0.039
Cl 0.728 0.101 0.022
Cl 0.755 0.083 0.387
Cl 0.502 0.342 0.676
Cl 0.774 0.903 0.730
Cl 0.451 0.615 0.375
Cl 0.940 0.645 0.398
Cl 0.996 0.363 0.694
Cl 0.215 0.157 0.254
Pd has 4 S/Cl at 2.22–2.35 Å; S–Cl contacts of 2.00–2.01 Å.
Volume 25.09 Å³/atom. Energy +7.8 meV/atom.

S23, with 54 atoms in the cell that was calculated:
P1; a 6.624, b 12.938, c 16.371, α 78.4, β 80.5, γ 80.8
Pd 0.703 0.809 0.851
Pd 0.008 0.463 0.094
Pd 0.967 0.499 0.886
Pd 0.205 0.806 0.850
Pd 0.277 0.521 0.485
Pd 0.019 0.130 0.772
Pd 0.961 0.200 0.564
Pd 0.776 0.523 0.486
Pd 0.242 0.164 0.167
Pd 0.014 0.831 0.449
Pd 0.973 0.868 0.242
Pd 0.740 0.167 0.167
S 0.694 0.517 0.820
S 0.281 0.460 0.157
S 0.683 0.220 0.500
S 0.297 0.110 0.835
S 0.700 0.871 0.179
S 0.287 0.812 0.516
Cl 0.772 0.463 0.211
Cl 0.199 0.518 0.768
Cl 0.442 0.732 0.940
Cl 0.938 0.737 0.942
Cl 0.016 0.212 0.069
Cl 0.514 0.216 0.070
Cl 0.732 0.623 0.714
Cl 0.234 0.387 0.277
Cl 0.237 0.467 0.968
Cl 0.728 0.379 0.778
Cl 0.264 0.614 0.164
Cl 0.741 0.475 0.013
Cl 0.793 0.103 0.891
Cl 0.187 0.225 0.444
Cl 0.012 0.449 0.576
Cl 0.513 0.448 0.577
Cl 0.468 0.881 0.759
Cl 0.969 0.879 0.759
Cl 0.720 0.313 0.386
Cl 0.260 0.017 0.949
Cl 0.237 0.164 0.644
Cl 0.702 0.075 0.471
Cl 0.279 0.255 0.864
Cl 0.744 0.165 0.691
Cl 0.782 0.812 0.568
Cl 0.209 0.868 0.125
Cl 0.966 0.120 0.265
Cl 0.468 0.115 0.265
Cl 0.042 0.593 0.394
Cl 0.538 0.599 0.396
Cl 0.747 0.943 0.059
Cl 0.249 0.706 0.622
Cl 0.240 0.856 0.323
Cl 0.717 0.717 0.172
Cl 0.253 0.951 0.558
Cl 0.744 0.863 0.368
Pd has 4 S/Cl at 2.21–2.35 Å; S–Cl contacts of 2.00–2.01 Å.
Volume 24.89 Å³/atom. Energy +8.0 meV/atom.

S24, with 36 atoms in the cell that was calculated:
P1; a 7.313, b 7.801, c 15.888, α 90.5, β 100.9, γ 95.0
Pd 0.666 0.693 0.354
Pd 0.353 0.795 0.148
Pd 0.994 0.522 0.999
Pd 0.493 0.523 0.996
Pd 0.636 0.245 0.852
Pd 0.370 0.276 0.652
Pd 0.007 0.999 0.505
Pd 0.502 0.982 0.504
S 0.316 0.074 0.157
S 0.839 0.471 0.365
S 0.324 0.553 0.656
S 0.672 0.965 0.849
Cl 0.735 0.284 0.278
Cl 0.658 0.903 0.167
Cl 0.782 0.371 0.474
Cl 0.257 0.120 0.030
Cl 0.255 0.147 0.460
Cl 0.750 0.375 0.047
Cl 0.392 0.525 0.338
Cl 0.076 0.112 0.194
Cl 0.432 0.515 0.132
Cl 0.955 0.857 0.374
Cl 0.511 0.943 0.361
Cl 0.039 0.696 0.121
Cl 0.916 0.928 0.814
Cl 0.667 0.398 0.660
Cl 0.728 0.922 0.975
Cl 0.264 0.598 0.529
Cl 0.235 0.671 0.948
Cl 0.764 0.838 0.549
Cl 0.333 0.135 0.839
Cl 0.080 0.583 0.692
Cl 0.471 0.000 0.645
Cl 0.951 0.346 0.878
Cl 0.554 0.528 0.859
Cl 0.061 0.154 0.633
Pd has 4 S/Cl at 2.22–2.35 Å; S–Cl contacts of 2.00–2.02 Å.
Volume 24.62 Å³/atom. Energy +8.1 meV/atom.

S25, with 54 atoms in the cell that was calculated:
P1; a 6.667, b 11.029, c 19.418, α 92.6, β 99.0, γ 106.6
Pd 0.084 0.488 0.999
Pd 0.421 0.496 0.806
Pd 0.556 0.499 0.190
Pd 0.586 0.489 0.001
Pd 0.941 0.156 0.672
Pd 0.504 0.143 0.481
Pd 0.270 0.204 0.865
Pd 0.440 0.155 0.670
Pd 0.007 0.828 0.334
Pd 0.572 0.794 0.149
Pd 0.484 0.846 0.518
Pd 0.507 0.828 0.333
S 0.739 0.611 0.790
S 0.279 0.338 0.200
S 0.781 0.306 0.473
S 0.468 0.086 0.909
S 0.848 0.959 0.143
S 0.206 0.681 0.521
Cl 0.335 0.173 0.175
Cl 0.273 0.326 0.302
Cl 0.578 0.336 0.834
Cl 0.308 0.611 0.165
Cl 0.708 0.631 0.687
Cl 0.801 0.792 0.828
Cl 0.889 0.627 0.975
Cl 0.804 0.398 0.218
Cl 0.780 0.348 0.023
Cl 0.280 0.349 0.025
Cl 0.392 0.630 0.978
Cl 0.259 0.647 0.779
Cl 0.378 0.918 0.851
Cl 0.382 0.030 0.000
Cl 0.752 0.032 0.508
Cl 0.102 0.354 0.825
Cl 0.787 0.316 0.370
Cl 0.724 0.469 0.498
Cl 0.752 0.301 0.654
Cl 0.963 0.076 0.889
Cl 0.637 0.018 0.698
Cl 0.131 0.012 0.688
Cl 0.243 0.294 0.644
Cl 0.254 0.243 0.451
Cl 0.265 0.518 0.495
Cl 0.205 0.671 0.624
Cl 0.816 0.678 0.166
Cl 0.240 0.962 0.500
Cl 0.870 0.961 0.041
Cl 0.788 0.124 0.162
Cl 0.822 0.975 0.324
Cl 0.732 0.743 0.541
Cl 0.696 0.682 0.349
Cl 0.192 0.680 0.343
Cl 0.319 0.973 0.318
Cl 0.321 0.896 0.133
Pd has 4 S/Cl at 2.21–2.35 Å; S–Cl contacts of 2.00–2.01 Å.
Volume 24.92 Å³/atom. Energy +8.1 meV/atom.

S26, with 54 atoms in the cell that was calculated:
P1; a 7.825, b 8.795, c 21.511, α 79.4, β 86.3, γ 64.9
Pd 0.343 0.476 0.221
Pd 0.655 0.164 0.122
Pd 0.512 0.667 0.334
Pd 0.498 0.821 0.165
Pd 0.371 0.153 0.541
Pd 0.628 0.846 0.459
Pd 0.486 0.333 0.666
Pd 0.499 0.500 0.500
Pd 0.344 0.836 0.877
Pd 0.656 0.524 0.778
Pd 0.499 0.000 0.000
Pd 0.501 0.179 0.835
S 0.918 0.202 0.102
S 0.118 0.443 0.283
S 0.900 0.870 0.448
S 0.098 0.130 0.552
S 0.881 0.557 0.717
S 0.081 0.798 0.898
Cl 0.005 0.307 0.250
Cl 0.780 0.090 0.222
Cl 0.914 0.681 0.265
Cl 0.089 0.971 0.080
Cl 0.699 0.817 0.081
Cl 0.306 0.829 0.252
Cl 0.173 0.534 0.132
Cl 0.890 0.355 0.018
Cl 0.398 0.108 0.160
Cl 0.506 0.420 0.316
Cl 0.579 0.538 0.164
Cl 0.543 0.231 0.019
Cl 0.096 0.976 0.633
Cl 0.734 0.764 0.561
Cl 0.930 0.363 0.572
Cl 0.068 0.637 0.428
Cl 0.709 0.498 0.419
Cl 0.290 0.502 0.581
Cl 0.265 0.236 0.439
Cl 0.903 0.023 0.367
Cl 0.360 0.793 0.486
Cl 0.462 0.091 0.648
Cl 0.638 0.207 0.514
Cl 0.536 0.909 0.352
Cl 0.109 0.646 0.982
Cl 0.825 0.466 0.868
Cl 0.910 0.029 0.919
Cl 0.085 0.318 0.735
Cl 0.693 0.171 0.748
Cl 0.300 0.183 0.918
Cl 0.220 0.910 0.778
Cl 0.994 0.693 0.749
Cl 0.420 0.463 0.836
Cl 0.455 0.770 0.981
Cl 0.601 0.892 0.840
Cl 0.492 0.580 0.684
Pd has 4 S/Cl at 2.22–2.35 Å; S–Cl contacts of 2.00–2.02 Å.
Volume 24.41 Å³/atom. Energy +8.1 meV/atom.

S27, with 36 atoms in the cell that was calculated:
P1; a 6.589, b 9.943, c 14.602, α 106.8, β 90.7, γ 95.5
Pd 0.778 0.473 0.734
Pd 0.022 0.309 0.969
Pd 0.985 0.716 0.563
Pd 0.277 0.472 0.733
Pd 0.733 0.575 0.271
Pd 0.021 0.366 0.454
Pd 0.976 0.646 0.049
Pd 0.233 0.576 0.269
S 0.297 0.195 0.965
S 0.722 0.840 0.602
S 0.289 0.245 0.419
S 0.696 0.753 0.095
Cl 0.770 0.960 0.738
Cl 0.751 0.986 0.531
Cl 0.243 0.514 0.987
Cl 0.755 0.448 0.966
Cl 0.251 0.052 0.037
Cl 0.284 0.070 0.830
Cl 0.503 0.306 0.684
Cl 0.220 0.906 0.618
Cl 0.551 0.638 0.741
Cl 0.054 0.641 0.785
Cl 0.800 0.116 0.956
Cl 0.004 0.306 0.723
Cl 0.758 0.946 0.186
Cl 0.619 0.792 0.972
Cl 0.248 0.568 0.517
Cl 0.758 0.512 0.500
Cl 0.250 0.090 0.482
Cl 0.257 0.136 0.281
Cl 0.459 0.420 0.196
Cl 0.204 0.823 0.135
Cl 0.509 0.741 0.325
Cl 0.007 0.732 0.342
Cl 0.958 0.408 0.218
Cl 0.791 0.175 0.394
Pd has 4 S/Cl at 2.21–2.35 Å; S–Cl contacts of 1.99–2.01 Å.
Volume 25.30 Å³/atom. Energy +8.2 meV/atom.

S31, with 18 atoms in the cell that was calculated:
P1; a 6.601, b 7.014, c 10.623, α 109.1, β 94.4, γ 90.2
Pd 0.737 0.001 0.511
Pd 0.006 0.398 0.342
Pd 0.970 0.567 0.679
Pd 0.236 0.001 0.511
S 0.271 0.327 0.222
S 0.704 0.614 0.799
Cl 0.752 0.477 0.937
Cl 0.728 0.903 0.917
Cl 0.232 0.510 0.534
Cl 0.743 0.484 0.487
Cl 0.224 0.053 0.084
Cl 0.247 0.498 0.104
Cl 0.468 0.952 0.353
Cl 0.202 0.648 0.858
Cl 0.505 0.111 0.669
Cl 0.007 0.052 0.671
Cl 0.966 0.891 0.352
Cl 0.773 0.296 0.164
Pd has 4 S/Cl at 2.21–2.35 Å; S–Cl contacts of 2.00–2.01 Å.
Volume 25.74 Å³/atom. Energy +8.5 meV/atom.
By those neighbours, the Pd polyhedra share edges with one another and form isolated groups and chains. All the bonds between cations and anions together form isolated groups and chains.

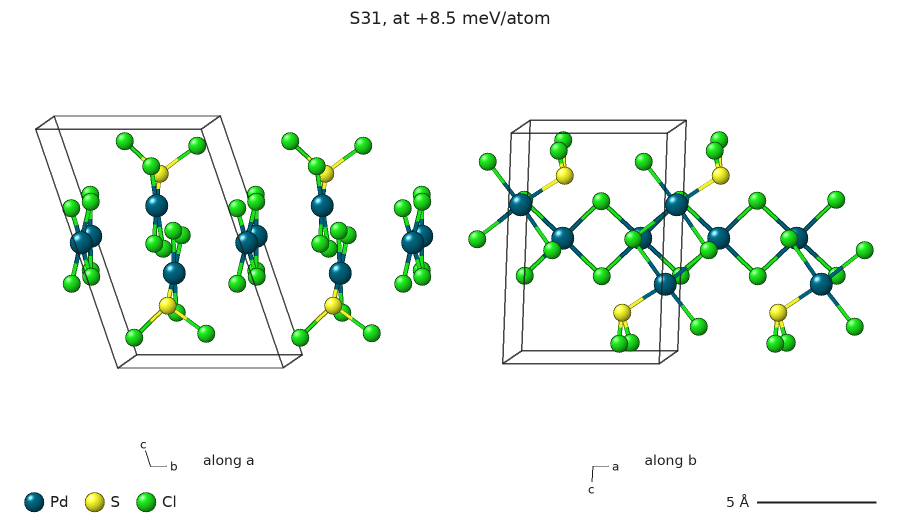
S31, at +8.5 meV/atom, seen along a (left) and along b (right), with its conventional cell outlined.

S36, with 36 atoms in the cell that was calculated:
P1; a 6.624, b 9.256, c 15.443, α 79.0, β 87.8, γ 80.6
Pd 0.222 0.476 0.250
Pd 0.533 0.660 0.938
Pd 0.503 0.360 0.547
Pd 0.722 0.476 0.250
Pd 0.766 0.518 0.738
Pd 0.539 0.699 0.430
Pd 0.507 0.320 0.053
Pd 0.266 0.520 0.740
S 0.227 0.259 0.594
S 0.807 0.764 0.892
S 0.247 0.193 0.073
S 0.805 0.820 0.410
Cl 0.300 0.832 0.855
Cl 0.735 0.183 0.627
Cl 0.991 0.661 0.661
Cl 0.506 0.308 0.302
Cl 0.939 0.645 0.200
Cl 0.542 0.373 0.815
Cl 0.218 0.132 0.502
Cl 0.821 0.885 0.986
Cl 0.770 0.483 0.482
Cl 0.281 0.100 0.702
Cl 0.751 0.928 0.786
Cl 0.270 0.532 0.001
Cl 0.303 0.902 0.381
Cl 0.751 0.122 0.103
Cl 0.008 0.302 0.287
Cl 0.040 0.382 0.819
Cl 0.490 0.662 0.661
Cl 0.436 0.651 0.211
Cl 0.283 0.068 0.978
Cl 0.761 0.962 0.495
Cl 0.759 0.474 0.025
Cl 0.291 0.039 0.182
Cl 0.774 0.959 0.293
Cl 0.279 0.551 0.460
Pd has 4 S/Cl at 2.21–2.35 Å; S–Cl contacts of 1.99–2.01 Å.
Volume 25.46 Å³/atom. Energy +8.9 meV/atom.
By those neighbours, the Pd polyhedra share edges with one another and form isolated groups and chains. All the bonds between cations and anions together form isolated groups and chains.

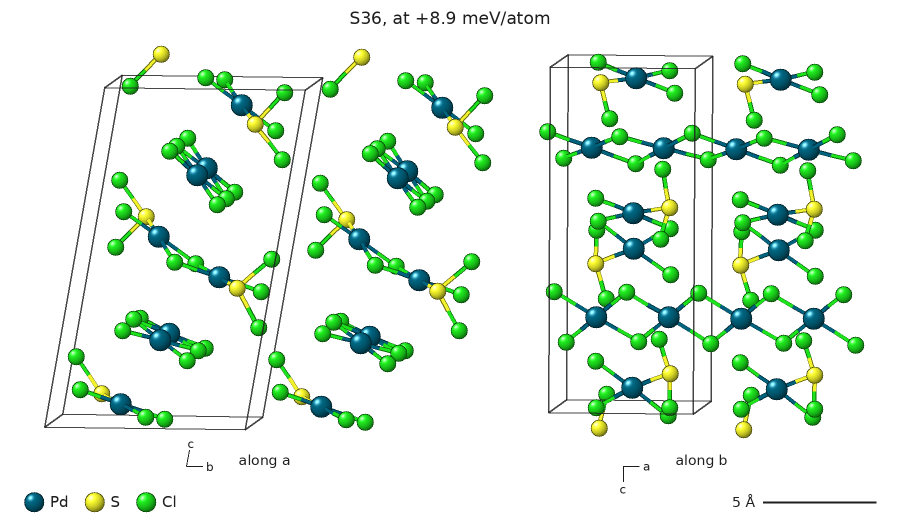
S36, at +8.9 meV/atom, seen along a (left) and along b (right), with its conventional cell outlined.

The lowest state's formation energy from the elements is -0.388 eV per atom. It lies at +15.7 meV/atom against the lowest mixture of the competing phases that were tried. At 0 K in this potential, Pd2SCl6 is unstable against decomposition into PdS2Cl6 and PdCl2. In this potential, at 100, 200 and 300 K Pd2SCl6 is unstable, and would split into PdCl2 and PdS2Cl6; at 450, 600 and 750 K it is unstable, and would split into PdCl2 and SCl2 gas; at 900 K it is unstable, and would split into Pd6Cl12 gas and SCl2 gas.
